# Infrared spectrum and reflectivity: Sr6Eu3Mn2CoCl24, polymorph S943

The nominal charges in Sr6Eu3Mn2CoCl24 are Sr +2, Eu +2, Mn +2, Co +2 and Cl -1.

## The lines

A vibration absorbs infrared light if it moves charge. Its dipole p is the sum over the atoms of the Born charge times the mass-weighted eigenvector over the root of the mass. The modes are from r²SCAN+rVV10 with a Hubbard U of 4.06 eV on Co, 2.63 eV on Eu and 2.85 eV on Mn and the Born charges from HSE06, both in our DFT code. A line's strength, averaged over directions, is 974.88 |p|² in km/mol of cells, with p in e/√amu. For the strongest, at 270 cm⁻¹ (A), that is 974.88 × 0.21370 = 208.3 km/mol, and the cell holds one formula unit.

The log of the vibrations tells of the spins and the U.

| cm⁻¹ | µm | Symmetry | Strength (km/mol per formula unit) | Share of all (%) | Share along x, y, z (%) | Kinetic energy and motion |
| --- | --- | --- | --- | --- | --- | --- |
| 24.2 | 413.2 | A | 4.38 | 0.1 | 66 6 28 | Eu 43%, Cl 38% |
| 33.6 | 297.3 | A | 15.1 | 0.3 | 14 14 72 | Cl 36%, Mn 23%, Eu 23% |
| 45.5 | 219.6 | A | 20.7 | 0.4 | 0 6 94 | Eu 35%, Cl 30%, Sr 19% |
| 47.5 | 210.7 | A | 1.45 | 0.0 | 1 21 78 | Eu 63%, Cl 20%, Sr 16% |
| 50.4 | 198.5 | A | 40.4 | 0.7 | 17 32 51 | Sr 44%, Cl 33%, Eu 21% |
| 52.7 | 189.7 | A | 0.883 | 0.0 | 25 8 67 | Sr 45%, Eu 30%, Cl 24% |
| 54.1 | 184.9 | A | 4.25 | 0.1 | 29 52 19 | Sr 40%, Eu 29%, Cl 29% |
| 54.5 | 183.5 | A | 26.7 | 0.5 | 3 27 70 | Sr 47%, Cl 29%, Eu 21% |
| 56.5 | 177.1 | A | 3.50 | 0.1 | 33 63 4 | Eu 40%, Sr 31%, Cl 26% |
| 58.5 | 170.9 | A | 45.2 | 0.8 | 78 7 15 | Eu 37%, Cl 29%, Sr 28% |
| 62.9 | 158.9 | A | 47.4 | 0.8 | 7 0 92 | Cl 45%, Eu 31%, Sr 21% |
| 63.7 | 157.1 | A | 0.834 | 0.0 | 2 93 5 | Sr 44%, Eu 24%, Cl 22% |
| 67.9 | 147.2 | A | 42.2 | 0.7 | 1 42 57 | Cl 38%, Sr 29%, Eu 26% |
| 68.4 | 146.2 | A | 28.6 | 0.5 | 72 4 24 | Sr 30%, Cl 29%, Eu 28% |
| 70.3 | 142.2 | A | 9.45 | 0.2 | 3 7 90 | Sr 40%, Cl 39% |
| 71.7 | 139.6 | A | 74.9 | 1.3 | 6 42 52 | Eu 32%, Cl 31%, Sr 30% |
| 73.3 | 136.4 | A | 2.20 | 0.0 | 0 99 1 | Sr 57%, Cl 29% |
| 77.0 | 129.9 | A | 12.6 | 0.2 | 0 63 37 | Cl 47%, Sr 30%, Eu 16% |
| 79.0 | 126.6 | A | 12.9 | 0.2 | 75 13 12 | Sr 43%, Cl 29% |
| 80.1 | 124.8 | A | 45.4 | 0.8 | 1 63 36 | Cl 50%, Sr 20% |
| 81.1 | 123.2 | A | 22.8 | 0.4 | 60 1 39 | Cl 45%, Sr 44% |
| 84.4 | 118.5 | A | 7.88 | 0.1 | 95 5 0 | Cl 42%, Sr 30%, Eu 20% |
| 87.0 | 114.9 | A | 22.2 | 0.4 | 60 31 10 | Cl 52%, Sr 26% |
| 87.9 | 113.8 | A | 68.9 | 1.2 | 0 78 22 | Cl 54%, Sr 25% |
| 90.0 | 111.1 | A | 81.3 | 1.4 | 49 44 7 | Cl 55%, Sr 18% |
| 94.6 | 105.7 | A | 9.93 | 0.2 | 3 14 84 | Cl 60%, Sr 34% |
| 96.5 | 103.7 | A | 81.3 | 1.4 | 99 0 1 | Cl 63%, Sr 17% |
| 97.6 | 102.5 | A | 106 | 1.8 | 11 48 41 | Cl 55%, Sr 21% |
| 101.7 | 98.4 | A | 27.8 | 0.5 | 24 19 57 | Cl 72% |
| 103.2 | 96.9 | A | 18.9 | 0.3 | 64 29 7 | Cl 65% |
| 104.2 | 96.0 | A | 151 | 2.6 | 100 0 0 | Cl 54%, Sr 27% |
| 105.7 | 94.6 | A | 30.6 | 0.5 | 2 29 69 | Cl 75%, Sr 17% |
| 107.4 | 93.1 | A | 41.8 | 0.7 | 0 42 58 | Cl 63%, Sr 24% |
| 108.2 | 92.4 | A | 10.6 | 0.2 | 11 68 22 | Cl 57%, Sr 20% |
| 108.8 | 91.9 | A | 15.0 | 0.3 | 12 73 14 | Cl 69% |
| 111.1 | 90.0 | A | 144 | 2.5 | 20 17 63 | Cl 65%, Sr 19% |
| 112.9 | 88.5 | A | 51.6 | 0.9 | 32 0 68 | Cl 56%, Sr 28% |
| 113.4 | 88.2 | A | 17.1 | 0.3 | 99 1 0 | Cl 82% |
| 117.5 | 85.1 | A | 12.8 | 0.2 | 62 1 37 | Cl 53%, Sr 17% |
| 118.7 | 84.3 | A | 29.1 | 0.5 | 5 8 87 | Cl 72% |
| 119.9 | 83.4 | A | 54.2 | 0.9 | 43 15 42 | Cl 61%, Sr 15% |
| 120.1 | 83.3 | A | 17.1 | 0.3 | 91 4 5 | Cl 80% |
| 121.2 | 82.5 | A | 115 | 2.0 | 83 16 1 | Cl 66%, Sr 21% |
| 123.3 | 81.1 | A | 12.0 | 0.2 | 0 39 61 | Cl 67%, Sr 22% |
| 123.9 | 80.7 | A | 113 | 2.0 | 23 7 70 | Cl 65%, Mn 18% |
| 126.5 | 79.0 | A | 164 | 2.9 | 15 3 83 | Cl 70%, Sr 18% |
| 127.9 | 78.2 | A | 75.3 | 1.3 | 2 24 74 | Cl 68%, Sr 20% |
| 129.9 | 77.0 | A | 53.4 | 0.9 | 6 6 88 | Cl 76%, Sr 16% |
| 134.8 | 74.2 | A | 9.91 | 0.2 | 20 0 80 | Cl 63%, Sr 31% |
| 136.5 | 73.3 | A | 15.3 | 0.3 | 76 0 24 | Cl 72%, Sr 19% |
| 137.9 | 72.5 | A | 28.8 | 0.5 | 46 52 2 | Cl 61%, Sr 29% |
| 140.7 | 71.0 | A | 14.6 | 0.3 | 35 7 58 | Cl 70%, Sr 18% |
| 142.9 | 70.0 | A | 75.1 | 1.3 | 10 0 90 | Cl 62%, Sr 29% |
| 145.2 | 68.9 | A | 17.9 | 0.3 | 8 27 64 | Cl 73%, Sr 18% |
| 146.8 | 68.1 | A | 44.8 | 0.8 | 39 0 61 | Cl 83% |
| 148.0 | 67.6 | A | 97.9 | 1.7 | 58 7 35 | Cl 66%, Sr 19% |
| 149.3 | 67.0 | A | 200 | 3.5 | 51 48 1 | Cl 77% |
| 150.8 | 66.3 | A | 180 | 3.1 | 40 36 24 | Cl 79%, Sr 15% |
| 152.6 | 65.5 | A | 31.0 | 0.5 | 36 28 37 | Cl 79% |
| 155.0 | 64.5 | A | 4.52 | 0.1 | 0 97 3 | Cl 77% |
| 157.7 | 63.4 | A | 200 | 3.5 | 45 54 1 | Cl 73%, Sr 22% |
| 158.4 | 63.1 | A | 118 | 2.1 | 66 19 15 | Cl 74%, Sr 17% |
| 162.2 | 61.7 | A | 43.4 | 0.8 | 65 34 1 | Cl 86% |
| 163.0 | 61.4 | A | 111 | 1.9 | 3 4 93 | Cl 82% |
| 164.5 | 60.8 | A | 95.2 | 1.7 | 0 55 45 | Cl 85% |
| 166.0 | 60.2 | A | 15.0 | 0.3 | 79 13 8 | Cl 92% |
| 169.4 | 59.0 | A | 139 | 2.4 | 7 92 1 | Cl 88% |
| 171.6 | 58.3 | A | 82.8 | 1.4 | 5 48 47 | Cl 87% |
| 173.4 | 57.7 | A | 188 | 3.3 | 3 51 46 | Cl 84% |
| 176.3 | 56.7 | A | 21.4 | 0.4 | 50 22 29 | Cl 89% |
| 176.5 | 56.6 | A | 134 | 2.3 | 5 28 67 | Cl 85% |
| 177.6 | 56.3 | A | 137 | 2.4 | 84 14 2 | Cl 89% |
| 180.9 | 55.3 | A | 159 | 2.8 | 67 31 2 | Cl 86% |
| 181.5 | 55.1 | A | 92.0 | 1.6 | 4 20 77 | Cl 82% |
| 184.9 | 54.1 | A | 9.37 | 0.2 | 32 8 61 | Cl 89% |
| 185.6 | 53.9 | A | 18.6 | 0.3 | 40 1 59 | Cl 86% |
| 189.9 | 52.7 | A | 10.2 | 0.2 | 4 94 2 | Cl 92% |
| 192.3 | 52.0 | A | 19.9 | 0.3 | 31 23 46 | Cl 88% |
| 194.9 | 51.3 | A | 21.8 | 0.4 | 22 1 77 | Cl 93% |
| 197.5 | 50.6 | A | 8.46 | 0.1 | 20 0 80 | Cl 94% |
| 199.2 | 50.2 | A | 26.3 | 0.5 | 4 70 26 | Cl 85% |
| 200.9 | 49.8 | A | 51.4 | 0.9 | 2 98 1 | Cl 93% |
| 203.5 | 49.1 | A | 29.7 | 0.5 | 4 82 14 | Cl 88% |
| 205.0 | 48.8 | A | 30.9 | 0.5 | 63 25 12 | Cl 92% |
| 207.5 | 48.2 | A | 27.1 | 0.5 | 2 73 26 | Cl 90% |
| 211.9 | 47.2 | A | 92.2 | 1.6 | 3 97 0 | Cl 86% |
| 214.6 | 46.6 | A | 2.81 | 0.0 | 49 51 0 | Cl 88% |
| 216.6 | 46.2 | A | 33.1 | 0.6 | 50 47 3 | Cl 91% |
| 218.0 | 45.9 | A | 31.0 | 0.5 | 4 94 2 | Cl 85% |
| 220.9 | 45.3 | A | 164 | 2.9 | 1 94 5 | Cl 90% |
| 221.4 | 45.2 | A | 72.8 | 1.3 | 2 80 18 | Cl 93% |
| 224.8 | 44.5 | A | 14.0 | 0.2 | 6 27 67 | Cl 85% |
| 226.2 | 44.2 | A | 9.69 | 0.2 | 6 69 25 | Cl 89% |
| 231.5 | 43.2 | A | 72.5 | 1.3 | 0 37 63 | Cl 84% |
| 233.0 | 42.9 | A | 6.87 | 0.1 | 1 98 1 | Cl 86% |
| 237.5 | 42.1 | A | 20.3 | 0.4 | 1 32 68 | Cl 78% |
| 238.5 | 41.9 | A | 13.8 | 0.2 | 16 43 41 | Cl 79% |
| 243.6 | 41.0 | A | 15.6 | 0.3 | 5 81 15 | Cl 82% |
| 245.8 | 40.7 | A | 21.3 | 0.4 | 0 99 1 | Cl 71% |
| 259.9 | 38.5 | A | 97.1 | 1.7 | 12 79 9 | Cl 69%, Mn 20%; stretches Mn–Cl |
| 269.8 | 37.1 | A | 208 | 3.6 | 1 7 91 | Cl 70%, Mn 26%; stretches Mn–Cl |
| 271.0 | 36.9 | A | 132 | 2.3 | 92 6 2 | Cl 62%, Mn 35%; stretches Mn–Cl |
| 277.7 | 36.0 | A | 28.4 | 0.5 | 75 25 0 | Cl 66%, Mn 23%; stretches Mn–Cl |
| 285.6 | 35.0 | A | 52.5 | 0.9 | 96 0 4 | Cl 94%; stretches Co–Cl and Mn–Cl |
| 338.9 | 29.5 | A | 145 | 2.5 | 99 1 0 | Cl 79%; stretches Mn–Cl and Co–Cl |

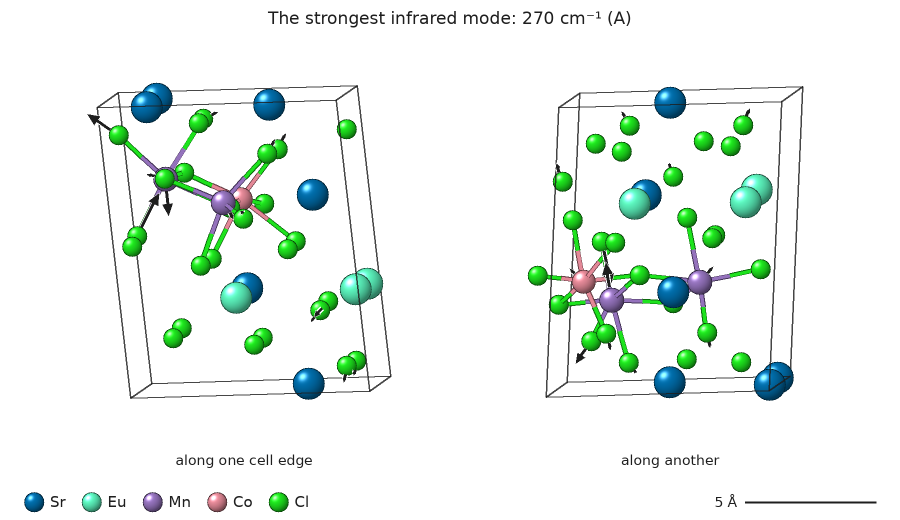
The strongest infrared mode of polymorph S943 of Sr6Eu3Mn2CoCl24, at 270 cm⁻¹ (A). Its kinetic energy and motion: Cl 70%, Mn 26%; stretches Mn–Cl. The arrows give the atoms' displacements, much enlarged and seen along two edges of the cell. Those under 15% of the largest are left out.

## The spectrum

A line's oscillator tensor is S(αβ) = 4π(e²/4πε₀) p(α) p(β)/V, with e²/4πε₀ = 14.400 eV Å and V = 905.73 Å³, times 521.47² to put it in cm⁻². With ε∞, from the permittivity's run, in the last row:

| cm⁻¹ | S xx | yy | zz | yz | xz | xy |
| --- | --- | --- | --- | --- | --- | --- |
| 24.2 | 162 | 14 | 68 | 31 | -105 | -48 |
| 33.6 | 118 | 115 | 609 | -265 | 268 | -117 |
| 45.5 | 1 | 67 | 1084 | -269 | -30 | 7 |
| 47.5 | 1 | 17 | 63 | -33 | -7 | 4 |
| 50.4 | 374 | 729 | 1149 | -915 | -656 | 522 |
| 52.7 | 12 | 4 | 33 | -12 | 20 | -7 |
| 54.1 | 69 | 123 | 44 | -74 | -55 | 92 |
| 54.5 | 42 | 405 | 1040 | -649 | 208 | -130 |
| 56.5 | 64 | 123 | 8 | 31 | 23 | 89 |
| 58.5 | 1955 | 177 | 388 | -262 | 871 | -589 |
| 62.9 | 191 | 9 | 2444 | -149 | -683 | 42 |
| 63.7 | 1 | 43 | 3 | -10 | -1 | 6 |
| 67.9 | 17 | 996 | 1338 | -1155 | 151 | -131 |
| 68.4 | 1152 | 68 | 375 | -159 | 657 | -279 |
| 70.3 | 17 | 35 | 475 | 130 | 89 | 24 |
| 71.7 | 236 | 1760 | 2176 | -1957 | -717 | 644 |
| 73.3 | 0 | 121 | 1 | 12 | 0 | -4 |
| 77.0 | 3 | 438 | 259 | -337 | -27 | 36 |
| 79.0 | 540 | 95 | 85 | -90 | 214 | -226 |
| 80.1 | 21 | 1589 | 923 | -1211 | -140 | 183 |
| 81.1 | 761 | 18 | 492 | -95 | -612 | 118 |
| 84.4 | 415 | 24 | 0 | 0 | -2 | -99 |
| 87.0 | 740 | 378 | 121 | -214 | -299 | 529 |
| 87.9 | 0 | 2982 | 857 | -1599 | 9 | -16 |
| 90.0 | 2222 | 1978 | 331 | -809 | -858 | 2097 |
| 94.6 | 16 | 75 | 463 | 186 | -85 | -34 |
| 96.5 | 4500 | 1 | 32 | 6 | 379 | 70 |
| 97.6 | 675 | 2810 | 2395 | -2594 | 1271 | -1377 |
| 101.7 | 369 | 294 | 886 | 511 | 572 | 330 |
| 103.2 | 672 | 305 | 77 | 153 | 227 | 453 |
| 104.2 | 8400 | 0 | 0 | 0 | 54 | -7 |
| 105.7 | 32 | 493 | 1183 | -763 | 195 | -126 |
| 107.4 | 4 | 977 | 1348 | -1148 | 70 | -60 |
| 108.2 | 62 | 398 | 130 | -227 | 90 | -157 |
| 108.8 | 105 | 616 | 118 | -269 | -111 | 254 |
| 111.1 | 1622 | 1337 | 5093 | 2609 | -2874 | -1473 |
| 112.9 | 928 | 4 | 1943 | -83 | 1343 | -57 |
| 113.4 | 944 | 7 | 0 | -1 | -11 | 81 |
| 117.5 | 445 | 5 | 264 | -38 | -343 | 49 |
| 118.7 | 82 | 130 | 1410 | 429 | 339 | 103 |
| 119.9 | 1297 | 449 | 1277 | 758 | 1287 | 763 |
| 120.1 | 872 | 36 | 46 | -41 | -201 | 178 |
| 121.2 | 5288 | 1027 | 90 | 304 | -690 | -2331 |
| 123.3 | 0 | 260 | 410 | 327 | -2 | -2 |
| 123.9 | 1420 | 438 | 4431 | 1393 | -2509 | -788 |
| 126.5 | 1344 | 239 | 7545 | 1342 | 3184 | 566 |
| 127.9 | 67 | 1013 | 3117 | -1777 | -456 | 260 |
| 129.9 | 174 | 170 | 2629 | -668 | -677 | 172 |
| 134.8 | 109 | 1 | 442 | 23 | 220 | 11 |
| 136.5 | 642 | 0 | 208 | -4 | 366 | -6 |
| 137.9 | 736 | 838 | 33 | 165 | 155 | 785 |
| 140.7 | 285 | 55 | 475 | -162 | -368 | 126 |
| 142.9 | 417 | 9 | 3760 | -180 | 1252 | -60 |
| 145.2 | 83 | 270 | 642 | 417 | -232 | -150 |
| 146.8 | 975 | 1 | 1522 | 42 | -1218 | -33 |
| 148.0 | 3172 | 390 | 1895 | 860 | 2452 | 1113 |
| 149.3 | 5672 | 5399 | 63 | -585 | 600 | -5534 |
| 150.8 | 3989 | 3648 | 2370 | -2940 | -3074 | 3815 |
| 152.6 | 618 | 476 | 632 | 549 | 625 | 542 |
| 155.0 | 1 | 243 | 8 | -43 | -3 | 16 |
| 157.7 | 5055 | 5960 | 109 | 806 | -742 | -5489 |
| 158.4 | 4321 | 1255 | 1009 | -1125 | -2088 | 2328 |
| 162.2 | 1569 | 834 | 13 | -106 | -145 | 1144 |
| 163.0 | 174 | 258 | 5770 | -1220 | 1003 | -212 |
| 164.5 | 8 | 2931 | 2366 | 2633 | 135 | 151 |
| 166.0 | 654 | 108 | 70 | 87 | -215 | -266 |
| 169.4 | 574 | 7115 | 74 | 724 | 206 | 2020 |
| 171.6 | 234 | 2198 | 2182 | 2190 | 715 | 717 |
| 173.4 | 349 | 5347 | 4782 | 5057 | -1292 | -1366 |
| 176.3 | 591 | 257 | 345 | -298 | -451 | 390 |
| 176.5 | 364 | 2124 | 5002 | 3259 | 1350 | 880 |
| 177.6 | 6421 | 1086 | 121 | 362 | 881 | 2641 |
| 180.9 | 5961 | 2731 | 146 | -631 | 932 | -4035 |
| 181.5 | 189 | 1007 | 3928 | -1989 | -861 | 436 |
| 184.9 | 166 | 40 | 316 | 113 | -229 | -81 |
| 185.6 | 416 | 8 | 615 | -70 | 506 | -57 |
| 189.9 | 23 | 534 | 12 | -81 | -17 | 112 |
| 192.3 | 346 | 250 | 514 | -359 | -422 | 294 |
| 194.9 | 265 | 11 | 936 | 103 | -498 | -55 |
| 197.5 | 93 | 1 | 377 | 20 | 188 | 10 |
| 199.2 | 60 | 1021 | 386 | 628 | 152 | 247 |
| 200.9 | 43 | 2801 | 19 | -232 | -29 | 347 |
| 203.5 | 58 | 1360 | 237 | 568 | -118 | -282 |
| 205.0 | 1083 | 435 | 205 | 298 | 471 | 686 |
| 207.5 | 23 | 1099 | 389 | 654 | -94 | -158 |
| 211.9 | 141 | 4987 | 9 | -217 | -37 | 839 |
| 214.6 | 77 | 79 | 0 | 1 | -1 | -78 |
| 216.6 | 922 | 871 | 50 | 209 | -215 | -896 |
| 218.0 | 71 | 1632 | 28 | -212 | 44 | -340 |
| 220.9 | 69 | 8567 | 490 | 2048 | 184 | 771 |
| 221.4 | 90 | 3245 | 724 | 1532 | 256 | 541 |
| 224.8 | 46 | 208 | 526 | 331 | -155 | -97 |
| 226.2 | 34 | 371 | 134 | 223 | -68 | -113 |
| 231.5 | 0 | 1499 | 2542 | 1952 | 8 | 6 |
| 233.0 | 2 | 377 | 4 | 37 | -3 | -31 |
| 237.5 | 11 | 356 | 763 | -521 | 92 | -63 |
| 238.5 | 124 | 332 | 313 | 322 | -197 | -203 |
| 243.6 | 39 | 703 | 129 | 301 | -71 | -166 |
| 245.8 | 3 | 1171 | 11 | 114 | -5 | -55 |
| 259.9 | 639 | 4258 | 513 | -1478 | -572 | 1649 |
| 269.8 | 154 | 852 | 10605 | -3005 | 1277 | -362 |
| 271.0 | 6804 | 434 | 121 | 229 | -906 | -1718 |
| 277.7 | 1188 | 397 | 0 | -8 | 15 | -686 |
| 285.6 | 2811 | 0 | 114 | -1 | 565 | -4 |
| 338.9 | 8004 | 78 | 20 | -39 | -397 | 789 |
| ε∞ | 3.135 | 3.109 | 3.124 | 0.008 | 0.001 | -0.001 |

Each line is a damped oscillator, which adds S/(ω₀² − ω² − iγω) to ε∞. A harmonic calculation gives no γ, so for drawing and tabulating the curves it is set to 3 cm⁻¹ plus 2% of ω₀, which is a setting and not a result. The peaks' heights rest on that, and their areas don't. With the complex index N = √ε, the reflectivity at normal incidence is |(N − 1)/(N + 1)|² and the absorption coefficient is 4πω Im N, with ω in cm⁻¹. Where a line is strong enough for its longitudinal frequency to lie well above it compared with the damping, the real part of the permittivity along its polarisation is negative over much of the range between the two, so light of that polarisation is strongly reflected there (a reststrahlen band), with a peak reflectivity that depends on the assumed damping. The permittivity has off-diagonal entries, which mix the polarisations, so these curves from its diagonal are approximate.

| cm⁻¹ | ε xx (real, imaginary) | ε yy (real, imaginary) | ε zz (real, imaginary) | Reflectivity along x, y, z (%) | Mean absorption (cm⁻¹) |
| --- | --- | --- | --- | --- | --- |
| 4 | 9.78, 0.02 | 8.86, 0.01 | 11.64, 0.03 | 26.6 24.7 29.9 | 0.178 |
| 8 | 9.84, 0.05 | 8.90, 0.03 | 11.74, 0.07 | 26.7 24.8 30.0 | 0.752 |
| 12 | 9.96, 0.08 | 8.97, 0.05 | 11.91, 0.11 | 26.9 24.9 30.3 | 1.88 |
| 16 | 10.18, 0.15 | 9.07, 0.07 | 12.20, 0.18 | 27.3 25.2 30.8 | 4.10 |
| 20 | 10.60, 0.38 | 9.23, 0.11 | 12.67, 0.34 | 28.1 25.5 31.5 | 10.5 |
| 24 | 10.26, 2.05 | 9.37, 0.29 | 12.99, 1.16 | 28.1 25.8 32.1 | 53.0 |
| 28 | 9.67, 0.54 | 9.59, 0.24 | 13.58, 0.88 | 26.4 26.2 32.9 | 28.8 |
| 32 | 10.42, 0.80 | 10.05, 0.71 | 15.27, 3.25 | 27.9 27.2 35.8 | 87.1 |
| 36 | 9.95, 0.61 | 9.50, 0.58 | 11.39, 2.44 | 26.9 26.1 30.1 | 82.9 |
| 40 | 10.68, 0.41 | 10.23, 0.45 | 14.03, 1.64 | 28.3 27.5 33.7 | 59.1 |
| 44 | 11.51, 0.57 | 11.17, 0.91 | 16.90, 5.14 | 29.7 29.2 38.4 | 154 |
| 48 | 12.74, 1.41 | 12.18, 2.28 | 13.40, 6.09 | 31.8 31.3 35.4 | 268 |
| 52 | 12.29, 2.48 | 9.77, 3.69 | 11.24, 6.97 | 31.5 28.6 34.1 | 420 |
| 56 | 14.22, 4.52 | 8.79, 3.13 | 9.99, 6.02 | 35.2 26.4 31.6 | 475 |
| 60 | 7.46, 6.25 | 9.54, 1.82 | 13.19, 6.13 | 29.3 26.6 35.2 | 548 |
| 64 | 9.40, 2.87 | 11.70, 2.16 | 8.60, 10.19 | 27.2 30.5 36.8 | 621 |
| 68 | 10.38, 5.06 | 12.17, 5.93 | 9.51, 10.46 | 30.9 33.9 37.5 | 886 |
| 72 | 9.12, 2.82 | 8.63, 7.63 | 3.89, 10.36 | 26.6 32.7 37.6 | 1073 |
| 76 | 11.50, 2.27 | 9.30, 4.47 | 5.55, 4.35 | 30.2 28.7 23.2 | 609 |
| 80 | 12.31, 4.52 | 8.98, 6.80 | 6.82, 5.65 | 32.9 31.7 27.5 | 909 |
| 84 | 12.66, 4.56 | 10.19, 4.98 | 7.08, 3.18 | 33.3 30.6 23.3 | 694 |
| 88 | 13.78, 6.81 | 8.43, 11.83 | 8.53, 4.42 | 36.4 39.2 27.6 | 1243 |
| 92 | 12.27, 7.25 | 3.16, 6.36 | 9.64, 3.51 | 35.4 28.3 28.2 | 1138 |
| 96 | 13.44, 13.32 | 6.51, 6.34 | 11.52, 6.19 | 42.5 28.7 33.5 | 1477 |
| 100 | 10.65, 10.20 | 3.40, 5.12 | 9.45, 6.06 | 37.7 24.1 31.1 | 1485 |
| 104 | 6.71, 19.90 | 5.40, 4.28 | 11.68, 6.54 | 49.4 22.8 34.0 | 1943 |
| 108 | 1.25, 8.91 | 4.85, 5.98 | 12.00, 10.09 | 37.7 26.9 38.3 | 2044 |
| 112 | 3.80, 8.82 | 2.98, 4.24 | 6.58, 13.85 | 34.4 20.9 42.3 | 2273 |
| 116 | 5.32, 7.20 | 4.86, 2.36 | 7.05, 8.14 | 30.1 17.1 32.7 | 1570 |
| 120 | 5.66, 13.27 | 6.00, 3.72 | 9.51, 10.72 | 41.8 22.4 37.9 | 2199 |
| 124 | -1.49, 9.42 | 5.16, 3.50 | 9.40, 17.61 | 44.8 20.5 46.5 | 2793 |
| 128 | -0.66, 5.05 | 5.19, 3.23 | -3.23, 18.84 | 34.3 19.9 56.2 | 3066 |
| 132 | 2.35, 3.06 | 5.95, 1.91 | -5.12, 8.27 | 15.9 19.0 55.9 | 2200 |
| 136 | 4.83, 3.79 | 7.73, 2.17 | -0.67, 4.95 | 20.8 23.3 34.2 | 1640 |
| 140 | 6.21, 4.15 | 8.64, 2.59 | 3.06, 5.76 | 23.6 25.5 26.4 | 1493 |
| 144 | 9.25, 6.27 | 11.17, 3.83 | 1.81, 8.43 | 31.1 30.8 35.6 | 2047 |
| 148 | 8.34, 14.32 | 12.35, 9.60 | 0.44, 8.19 | 42.7 38.0 37.8 | 3274 |
| 152 | -0.54, 12.23 | 5.48, 10.17 | -0.65, 6.25 | 46.5 36.5 36.9 | 3905 |
| 156 | 1.57, 10.85 | 6.92, 9.63 | 1.67, 4.46 | 41.0 35.4 23.3 | 3255 |
| 160 | -4.27, 9.89 | 3.40, 8.97 | 3.85, 6.36 | 53.1 35.0 27.9 | 3915 |
| 164 | -3.32, 5.37 | 4.90, 8.65 | 0.58, 9.51 | 49.9 33.5 40.2 | 4052 |
| 168 | -0.93, 3.90 | 5.50, 10.91 | 0.61, 6.12 | 33.7 37.9 32.1 | 3566 |
| 172 | 1.37, 4.34 | 0.60, 12.59 | 1.80, 9.04 | 23.4 45.2 37.0 | 4061 |
| 176 | 2.41, 8.10 | -2.61, 9.46 | -2.27, 9.77 | 33.9 48.0 47.4 | 4947 |
| 180 | -2.90, 9.54 | -2.83, 6.87 | -3.91, 6.99 | 49.0 47.1 51.8 | 5461 |
| 184 | -5.55, 4.99 | -2.88, 3.94 | -4.84, 4.65 | 62.5 49.2 59.9 | 5337 |
| 188 | -3.98, 2.34 | -0.73, 2.47 | -3.61, 2.51 | 66.5 30.1 62.3 | 4220 |
| 192 | -2.54, 1.61 | 0.75, 2.24 | -2.20, 2.11 | 61.2 14.8 51.4 | 3367 |
| 196 | -1.75, 1.24 | 2.39, 2.56 | -1.90, 2.02 | 55.9 13.5 48.1 | 3014 |
| 200 | -0.98, 1.05 | 2.83, 4.42 | -1.55, 1.48 | 43.6 21.7 48.4 | 2980 |
| 204 | -0.53, 1.30 | 1.86, 4.40 | -0.96, 1.19 | 29.0 22.7 40.7 | 2827 |
| 208 | -0.54, 0.99 | 2.55, 4.39 | -0.59, 0.98 | 32.5 21.8 34.1 | 2587 |
| 212 | -0.03, 0.84 | 2.27, 5.89 | -0.03, 0.73 | 18.1 27.7 18.8 | 2395 |
| 216 | 0.14, 1.05 | 2.19, 6.07 | 0.61, 0.81 | 14.2 28.4 5.5 | 2342 |
| 220 | 0.06, 0.75 | 0.36, 8.97 | 0.97, 1.30 | 15.8 39.6 7.0 | 2979 |
| 224 | 0.35, 0.48 | -4.05, 5.86 | 0.81, 1.42 | 7.4 53.2 8.7 | 3146 |
| 228 | 0.66, 0.34 | -2.90, 3.05 | 1.05, 1.50 | 1.9 52.6 8.2 | 2589 |
| 232 | 0.97, 0.28 | -2.06, 2.48 | 0.59, 1.99 | 0.5 46.9 14.2 | 2551 |
| 236 | 1.24, 0.28 | -1.49, 1.75 | 0.35, 1.40 | 0.7 44.4 12.7 | 2217 |
| 240 | 1.43, 0.29 | -0.85, 1.48 | 0.37, 0.98 | 1.1 34.9 9.8 | 1847 |
| 244 | 1.65, 0.27 | -0.47, 1.59 | 0.74, 0.63 | 1.8 26.6 3.2 | 1511 |
| 248 | 1.91, 0.28 | -0.46, 1.26 | 1.16, 0.49 | 2.8 27.7 1.3 | 1323 |
| 252 | 2.20, 0.34 | 0.17, 1.00 | 1.61, 0.50 | 4.1 13.4 2.3 | 1017 |
| 256 | 2.53, 0.52 | 0.79, 1.46 | 2.09, 0.68 | 5.7 9.2 4.4 | 1133 |
| 260 | 2.75, 0.84 | 0.10, 2.35 | 2.52, 1.10 | 7.2 20.5 7.2 | 1798 |
| 264 | 3.10, 1.14 | -0.51, 1.40 | 3.09, 1.85 | 9.2 28.1 11.4 | 2018 |
| 268 | 3.38, 2.34 | -0.13, 1.05 | 2.71, 4.13 | 13.8 20.2 20.6 | 2729 |
| 272 | 1.46, 3.25 | -0.15, 0.89 | -0.82, 3.83 | 18.0 21.7 32.8 | 3748 |
| 276 | 0.82, 1.96 | 0.04, 0.59 | -0.97, 1.59 | 12.5 17.2 36.3 | 2914 |
| 280 | 0.99, 1.43 | 0.20, 0.41 | -0.33, 0.78 | 8.0 11.9 29.1 | 2041 |
| 284 | 1.13, 1.52 | 0.42, 0.26 | 0.13, 0.49 | 8.1 4.9 14.5 | 1478 |
| 288 | 0.61, 1.18 | 0.63, 0.19 | 0.42, 0.33 | 8.4 1.6 5.2 | 1153 |
| 292 | 0.80, 0.58 | 0.80, 0.15 | 0.66, 0.23 | 2.5 0.5 1.5 | 647 |
| 296 | 1.12, 0.35 | 0.94, 0.12 | 0.86, 0.17 | 0.7 0.1 0.4 | 396 |
| 300 | 1.37, 0.25 | 1.06, 0.11 | 1.02, 0.14 | 0.9 0.1 0.1 | 284 |
| 304 | 1.57, 0.20 | 1.17, 0.09 | 1.15, 0.11 | 1.4 0.2 0.2 | 225 |
| 308 | 1.75, 0.18 | 1.27, 0.08 | 1.26, 0.10 | 2.0 0.4 0.4 | 191 |
| 312 | 1.91, 0.18 | 1.36, 0.07 | 1.36, 0.08 | 2.7 0.6 0.6 | 172 |
| 316 | 2.07, 0.19 | 1.43, 0.07 | 1.45, 0.07 | 3.3 0.8 0.9 | 165 |
| 320 | 2.25, 0.22 | 1.51, 0.06 | 1.52, 0.07 | 4.1 1.1 1.1 | 170 |
| 324 | 2.45, 0.30 | 1.57, 0.06 | 1.59, 0.06 | 5.0 1.3 1.4 | 193 |
| 328 | 2.70, 0.46 | 1.64, 0.06 | 1.66, 0.05 | 6.3 1.5 1.6 | 252 |
| 332 | 3.00, 0.87 | 1.70, 0.06 | 1.72, 0.05 | 8.2 1.7 1.8 | 401 |
| 336 | 2.96, 1.85 | 1.75, 0.06 | 1.77, 0.05 | 11.1 1.9 2.0 | 784 |
| 340 | 1.41, 2.33 | 1.78, 0.06 | 1.82, 0.05 | 12.8 2.1 2.2 | 1212 |
| 344 | 0.79, 1.18 | 1.82, 0.05 | 1.86, 0.04 | 7.0 2.2 2.4 | 856 |
| 348 | 1.04, 0.57 | 1.87, 0.04 | 1.90, 0.04 | 1.8 2.4 2.5 | 436 |
| 352 | 1.29, 0.32 | 1.91, 0.04 | 1.94, 0.03 | 0.9 2.6 2.7 | 247 |
| 356 | 1.48, 0.21 | 1.95, 0.03 | 1.98, 0.03 | 1.1 2.7 2.9 | 164 |
| 360 | 1.62, 0.15 | 1.99, 0.03 | 2.02, 0.03 | 1.5 2.9 3.0 | 121 |
| 364 | 1.73, 0.11 | 2.02, 0.03 | 2.05, 0.03 | 1.9 3.0 3.2 | 96.4 |
| 368 | 1.81, 0.09 | 2.06, 0.03 | 2.09, 0.03 | 2.2 3.2 3.3 | 80.4 |
| 372 | 1.89, 0.07 | 2.09, 0.03 | 2.12, 0.02 | 2.5 3.3 3.4 | 69.3 |
| 376 | 1.95, 0.06 | 2.12, 0.02 | 2.14, 0.02 | 2.8 3.4 3.6 | 61.2 |
| 380 | 2.01, 0.05 | 2.14, 0.02 | 2.17, 0.02 | 3.0 3.6 3.7 | 54.9 |
| 384 | 2.05, 0.05 | 2.17, 0.02 | 2.20, 0.02 | 3.2 3.7 3.8 | 50.0 |
| 388 | 2.10, 0.04 | 2.20, 0.02 | 2.22, 0.02 | 3.4 3.8 3.9 | 46.0 |
| 392 | 2.14, 0.04 | 2.22, 0.02 | 2.25, 0.02 | 3.5 3.9 4.0 | 42.6 |
| 396 | 2.17, 0.03 | 2.25, 0.02 | 2.27, 0.02 | 3.7 4.0 4.1 | 39.8 |
| 400 | 2.21, 0.03 | 2.27, 0.02 | 2.29, 0.02 | 3.8 4.1 4.2 | 37.3 |

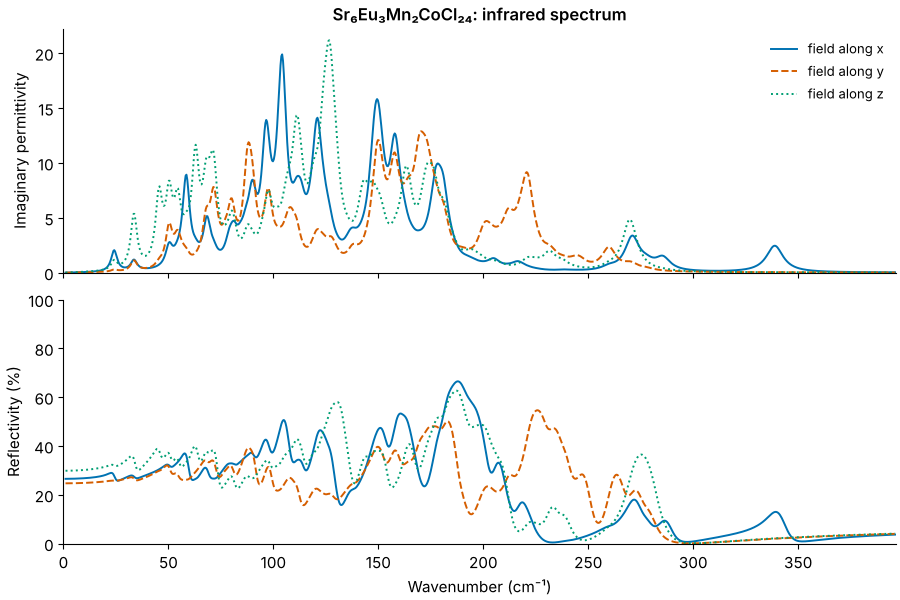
The imaginary permittivity (top) and the reflectivity at normal incidence (bottom) of polymorph S943 of Sr6Eu3Mn2CoCl24, for light polarised along each Cartesian axis. Each line has an assumed width of 3 cm⁻¹ plus 2% of its frequency.

Without damping, the widest bands of negative permittivity are 181–192 cm⁻¹ along x; 181–188 cm⁻¹ along y; 270–283 cm⁻¹ along z. A weak mode's break can end a band here, so the whole band can be much wider.

## Error bars

The whole strength is 5736 ± 1 km/mol per formula unit. None of the tests changes it in these digits.

The error bars are numerical, and rounded up. They leave out the functional's own error, which is usually the larger, and all effects of temperature.

## Limits

Widths are assumed. Overtones, combinations, free carriers and the shifts that a powder's grains cause are left out.
